# Inelastic neutron scattering: Ca2Mn2Al6Fe5HgO20, polymorph F1

The nominal charges in Ca2Mn2Al6Fe5HgO20 are Ca +2, Mn +3, Al +3, Fe +2, Hg +2 and O -2.

The phonons here are calculated in the learned interatomic potential that was used for the structure search.

A neutron that creates a phonon loses that phonon's energy, so the scattering at each momentum transfer Q maps the spectrum. For one mode of angular frequency ω and eigenvector e, the strength is |Σ b·exp(−Q·U·Q/2)·(Q·e)/√m|²·(n + 1)·ħ/(2ω). Σ runs over the primitive cell's N atoms, b is the natural element's coherent scattering length in pymatgen's table, U the atom's mean square displacement, m its mass and n the mode's occupation. The dynamical matrix is taken at Q with the atoms' positions in its phases, so e already holds the phase factor through which the atoms interfere. S(Q, E) is the sum of the strengths in an energy bin, averaged over the directions of Q, and divided by N and by the bin's width. Modes under 0.1 THz are left out.

Polymorph F1 is an ensemble of orderings, and the values are those of ordering F1-2 (P1, 36 atoms) alone. It stands for 95% of the weight at 300 K, which is its own and that of any other orderings that weren't calculated and are assigned to it. It is periodic, so disorder among the sites isn't included.

## Polymorph F1

The phonons are the learned potential's, from a supercell of 3600 atoms. In each of 40 shells of Q, 0.25 1/Å thick, 100 vectors were drawn at random. The table gives S(Q, E) in thousandths of fm² per meV and atom, averaged over ranges of Q in 1/Å. Empty rows are skipped. Below the optical modes the scattering comes from few of the vectors, and is the least sure. Warming fills the low modes, but its thermal factor also weakens every one-phonon line, so the warm spectrum can lie under the cold one at high energies.

| Energy (meV) | 20 K, Q 0 to 2 | 20 K, Q 2 to 4 | 20 K, Q 4 to 6 | 20 K, Q 6 to 8 | 20 K, Q 8 to 10 | 300 K, Q 2 to 10 |
| --- | --- | --- | --- | --- | --- | --- |
| 0.0 to 2.6 | 0.2 | 0.6 | 5.0 | 5.5 | 12.7 | 44.2 |
| 2.6 to 5.3 | 0.4 | 5.9 | 15.0 | 23.0 | 38.9 | 81.3 |
| 5.3 to 7.9 | 2.7 | 24.9 | 68.1 | 123.8 | 194.2 | 266.6 |
| 7.9 to 10.5 | 0.7 | 7.3 | 20.3 | 36.4 | 55.5 | 74.9 |
| 10.5 to 13.2 | 2.0 | 17.5 | 43.7 | 84.5 | 126.9 | 136.1 |
| 13.2 to 15.8 | 1.9 | 18.7 | 46.4 | 91.9 | 131.0 | 127.4 |
| 15.8 to 18.4 | 1.6 | 14.8 | 41.9 | 74.9 | 110.5 | 98.4 |
| 18.4 to 21.0 | 1.4 | 15.1 | 40.6 | 76.5 | 109.8 | 90.0 |
| 21.0 to 23.7 | 1.4 | 14.5 | 41.3 | 73.4 | 111.6 | 83.8 |
| 23.7 to 26.3 | 1.4 | 14.0 | 38.7 | 73.0 | 102.3 | 74.9 |
| 26.3 to 28.9 | 1.1 | 11.1 | 28.7 | 54.3 | 80.8 | 54.2 |
| 28.9 to 31.6 | 1.0 | 10.0 | 25.8 | 52.6 | 73.9 | 48.0 |
| 31.6 to 34.2 | 1.0 | 9.2 | 22.8 | 47.9 | 64.1 | 40.8 |
| 34.2 to 36.8 | 0.9 | 8.8 | 22.3 | 41.8 | 61.6 | 37.1 |
| 36.8 to 39.5 | 0.7 | 7.2 | 18.5 | 32.8 | 47.6 | 28.7 |
| 39.5 to 42.1 | 1.0 | 11.0 | 29.5 | 54.2 | 78.7 | 46.3 |
| 42.1 to 44.7 | 0.8 | 8.4 | 22.2 | 40.9 | 57.4 | 33.7 |
| 44.7 to 47.3 | 1.2 | 11.0 | 29.5 | 51.6 | 79.1 | 43.6 |
| 47.3 to 50.0 | 1.0 | 10.1 | 26.5 | 47.4 | 72.0 | 39.3 |
| 50.0 to 52.6 | 1.0 | 8.6 | 23.7 | 40.4 | 65.6 | 34.3 |
| 52.6 to 55.2 | 1.3 | 8.6 | 23.0 | 40.9 | 64.1 | 33.2 |
| 55.2 to 57.9 | 1.0 | 6.7 | 17.2 | 29.9 | 46.3 | 24.2 |
| 57.9 to 60.5 | 1.0 | 5.8 | 15.4 | 27.5 | 42.3 | 21.7 |
| 60.5 to 63.1 | 1.2 | 6.5 | 16.7 | 30.5 | 46.6 | 23.4 |
| 63.1 to 65.8 | 0.8 | 4.7 | 11.8 | 20.5 | 32.3 | 16.3 |
| 65.8 to 68.4 | 0.7 | 3.8 | 9.4 | 16.6 | 25.9 | 13.1 |
| 68.4 to 71.0 | 1.0 | 5.4 | 13.7 | 26.7 | 38.8 | 19.8 |
| 71.0 to 73.6 | 1.3 | 6.6 | 17.5 | 30.3 | 50.4 | 24.4 |
| 73.6 to 76.3 | 1.2 | 4.9 | 12.9 | 23.5 | 37.9 | 18.2 |
| 76.3 to 78.9 | 0.6 | 2.7 | 7.1 | 12.7 | 19.8 | 9.7 |
| 78.9 to 81.5 | 0.7 | 2.8 | 6.9 | 12.3 | 19.0 | 9.0 |
| 81.5 to 84.2 | 0.3 | 1.8 | 4.4 | 7.6 | 11.9 | 5.7 |
| 84.2 to 86.8 | 0.7 | 2.8 | 7.2 | 12.3 | 20.0 | 9.4 |
| 86.8 to 89.4 | 0.5 | 3.2 | 8.0 | 14.2 | 23.5 | 11.0 |
| 89.4 to 92.1 | 0.6 | 2.8 | 7.2 | 13.7 | 20.9 | 9.9 |
| 92.1 to 94.7 | 0.2 | 1.1 | 2.5 | 5.2 | 7.8 | 3.6 |
| 94.7 to 97.3 | 0.5 | 2.0 | 4.9 | 8.8 | 14.4 | 6.5 |
| 97.3 to 99.9 | 0.2 | 1.0 | 2.3 | 4.6 | 7.0 | 3.3 |
| 107.8 to 110.5 | 0.0 | 0.2 | 0.5 | 1.1 | 1.4 | 0.6 |
| 110.5 to 113.1 | 0.2 | 0.8 | 2.0 | 3.8 | 5.9 | 2.4 |
| 115.7 to 118.4 | 0.1 | 0.7 | 1.6 | 3.4 | 5.2 | 2.3 |
| 118.4 to 121.0 | 0.1 | 0.3 | 0.8 | 1.5 | 2.4 | 1.0 |

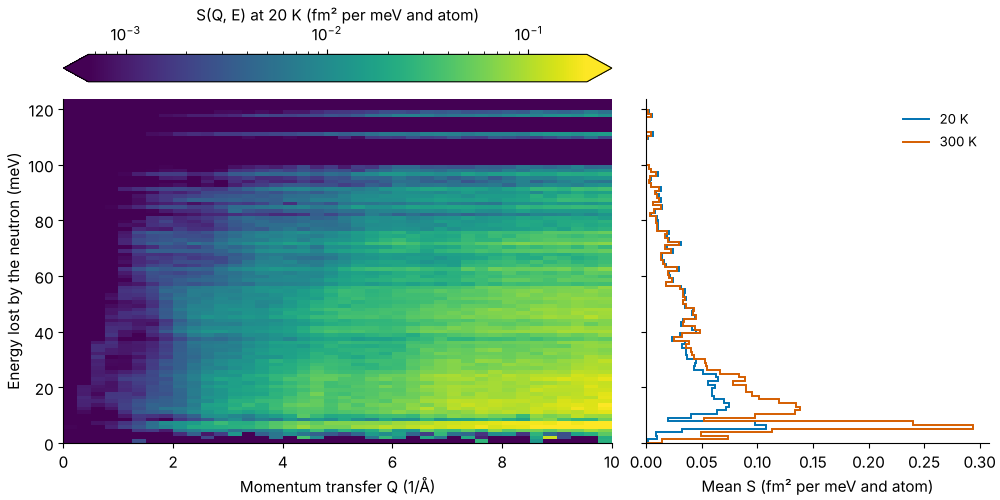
The coherent one-phonon scattering by a powder of F1 at 20 K (left, on a logarithmic scale), and its mean over Q from 2 to 10 1/Å at two temperatures (right). The speckle comes from sampling 100 vectors in each shell of Q.

These are the peaks of the mean spectrum at 20 K. A peak is a bin, 1.32 meV wide, that stands over three combined standard errors above the dip between it and any higher one. The search starts after the first bin that lies wholly above 0.1 THz, and at most the ten highest are listed.

| Energy (meV) | THz | S (fm² per meV and atom) | Standard error of S over ten batches of directions |
| --- | --- | --- | --- |
| 5.9 | 1.43 | 0.1078 | ±0.0019 |
| 13.8 | 3.34 | 0.0744 | ±0.0026 |
| 23.0 | 5.56 | 0.0651 | ±0.0011 |
| 40.1 | 9.70 | 0.0452 | ±0.0009 |
| 45.4 | 10.97 | 0.0440 | ±0.0007 |
| 51.9 | 12.56 | 0.0359 | ±0.0007 |
| 58.5 | 14.15 | 0.0243 | ±0.0004 |
| 62.5 | 15.10 | 0.0295 | ±0.0006 |
| 69.0 | 16.69 | 0.0239 | ±0.0005 |
| 71.7 | 17.33 | 0.0315 | ±0.0004 |

## Limits

As a test, six supercells were drawn from the harmonic phonons' own distribution of displacements, with zero-point motion. This is the rms force that the harmonic constants miss in them, as a share of the whole, at the first of 100, 300 and 600 K where it passes 40%. The test's supercell is smaller than the phonons', and has harmonic constants of its own. A large share need not shift an element's mean frequency much.

| T (K) | All atoms of F1 | O | Al | Ca | Mn | Fe | Hg |
| --- | --- | --- | --- | --- | --- | --- | --- |
| 600 | 31% | 31% | 28% | 50% | 30% | 32% | 31% |

The bars cover the sampling alone. Incoherent scattering, absorption, scattering by several phonons and the modes' widths are left out, as is which Q and E an instrument can reach. For Ca in F1 50% of the rms force isn't harmonic at 600 K, so that element's motion is rough from there. No separate long-range electric term is added to the phonons, so the splitting of longitudinal from transverse optical modes is missing at Γ and rough near it. Neutrons are strongly absorbed by natural Hg, and that absorption is left out. The potential has no spins, and magnetic scattering is left out.
